# Thermoelectric transport: CsAlSnAs2, polymorph F1

The bands are VASP's, in r²SCAN, with a Hubbard U where the polymorph has one.

The nominal charges in CsAlSnAs2 are Cs +1, Al +3, Sn +2 and As -3.

## Thermoelectric transport in CsAlSnAs2 (F1)

The values are those of one ordering, F1-1, which stands for 84% of the polymorph at 300 K. The other orderings are left out, and so is the scattering by disorder. The bands, and any rates of scattering, are those of the calculation of the carriers.

### From the bands alone

The Seebeck coefficient S is the mean entropy that a carrier takes with it, over its charge. It depends on how the time between collisions changes with energy, and not on its size, so with few carriers, all of one kind, the bands nearly settle it. Rigid bands are filled to each doping. Two simple models show how much it hangs on the scattering: one time for all carriers, and a rate in proportion to the density of states, as sound waves give. σ/τ is the conductivity for each second of that one time. A mean S is tr(σS)/tr σ, in which each direction counts by its conductivity, so off-diagonal terms can put it outside the three entries shown. The second model's rate can turn the sign of S, which is that model's doing and no prediction. Where heat excites about as many carriers as the doping gives, electrons and holes cancel in S, which then hangs on the gap and on the ratio of their times.

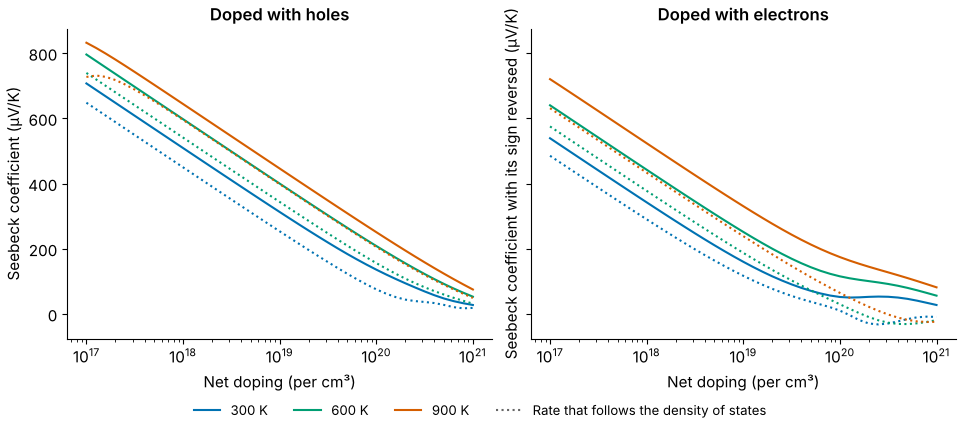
The Seebeck coefficient of CsAlSnAs2 (F1) from its bands alone, for grains side by side. Solid lines give every carrier the same time between collisions, and dotted ones a rate of scattering in proportion to the density of states.

With holes, BoltzTraP2's sums give the following, with S in μV/K:

| T (K) | Net doping per cm³ | Fermi level into the band (eV) | S xx | S yy | S zz | Mean S | Mean S in the second model | σ/τ (S/(m s)) |
| --- | --- | --- | --- | --- | --- | --- | --- | --- |
| 300 | 10¹⁷ | −0.153 | +764 | +739 | +684 | +707 | +648 | 4.82×10¹⁵ |
| 300 | 3×10¹⁷ | −0.124 | +670 | +645 | +589 | +613 | +553 | 1.44×10¹⁶ |
| 300 | 10¹⁸ | −0.093 | +566 | +541 | +486 | +509 | +450 | 4.81×10¹⁶ |
| 300 | 3×10¹⁸ | −0.064 | +472 | +447 | +391 | +415 | +356 | 1.44×10¹⁷ |
| 300 | 10¹⁹ | −0.031 | +371 | +347 | +288 | +313 | +253 | 4.74×10¹⁷ |
| 300 | 3×10¹⁹ | +0.002 | +283 | +261 | +196 | +223 | +163 | 1.38×10¹⁸ |
| 300 | 10²⁰ | +0.046 | +195 | +181 | +105 | +136 | +75 | 4.09×10¹⁸ |
| 300 | 3×10²⁰ | +0.104 | +105 | +115 | +45 | +72 | +37 | 9.38×10¹⁸ |
| 300 | 10²¹ | +0.228 | +13 | +46 | +24 | +27 | +18 | 1.95×10¹⁹ |
| 600 | 10¹⁷ | −0.367 | +835 | +850 | +768 | +796 | +739 | 3.42×10¹⁵ |
| 600 | 3×10¹⁷ | −0.310 | +741 | +755 | +674 | +701 | +645 | 1.03×10¹⁶ |
| 600 | 10¹⁸ | −0.248 | +637 | +652 | +570 | +598 | +541 | 3.42×10¹⁶ |
| 600 | 3×10¹⁸ | −0.191 | +542 | +557 | +475 | +503 | +447 | 1.02×10¹⁷ |
| 600 | 10¹⁹ | −0.128 | +438 | +454 | +372 | +400 | +344 | 3.39×10¹⁷ |
| 600 | 3×10¹⁹ | −0.068 | +344 | +361 | +279 | +307 | +251 | 9.97×10¹⁷ |
| 600 | 10²⁰ | +0.002 | +240 | +261 | +181 | +208 | +156 | 3.11×10¹⁸ |
| 600 | 3×10²⁰ | +0.082 | +141 | +174 | +102 | +126 | +85 | 7.97×10¹⁸ |
| 600 | 10²¹ | +0.222 | +33 | +84 | +44 | +53 | +31 | 1.85×10¹⁹ |
| 900 | 10¹⁷ | −0.603 | +843 | +876 | +801 | +832 | +727 | 2.70×10¹⁵ |
| 900 | 3×10¹⁷ | −0.518 | +761 | +799 | +722 | +747 | +692 | 8.06×10¹⁵ |
| 900 | 10¹⁸ | −0.424 | +658 | +697 | +621 | +644 | +595 | 2.69×10¹⁶ |
| 900 | 3×10¹⁸ | −0.339 | +564 | +603 | +526 | +550 | +501 | 8.04×10¹⁶ |
| 900 | 10¹⁹ | −0.245 | +460 | +499 | +423 | +446 | +398 | 2.67×10¹⁷ |
| 900 | 3×10¹⁹ | −0.158 | +365 | +405 | +329 | +352 | +305 | 7.91×10¹⁷ |
| 900 | 10²⁰ | −0.057 | +260 | +302 | +228 | +251 | +206 | 2.53×10¹⁸ |
| 900 | 3×10²⁰ | +0.047 | +161 | +210 | +141 | +162 | +123 | 6.81×10¹⁸ |
| 900 | 10²¹ | +0.208 | +47 | +113 | +58 | +75 | +49 | 1.70×10¹⁹ |

With four different tenths of the k-points left out of the fit, the mean S at 300 K and 10¹⁹ holes per cm³ is +312.4, +311.5, +311.7 and +312.1.

With electrons, BoltzTraP2's sums give the following, with S in μV/K:

| T (K) | Net doping per cm³ | Fermi level into the band (eV) | S xx | S yy | S zz | Mean S | Mean S in the second model | σ/τ (S/(m s)) |
| --- | --- | --- | --- | --- | --- | --- | --- | --- |
| 300 | 10¹⁷ | −0.097 | −536 | −542 | −536 | −539 | −485 | 1.03×10¹⁶ |
| 300 | 3×10¹⁷ | −0.068 | −442 | −447 | −442 | −445 | −391 | 3.09×10¹⁶ |
| 300 | 10¹⁸ | −0.036 | −339 | −345 | −339 | −342 | −290 | 1.03×10¹⁷ |
| 300 | 3×10¹⁸ | −0.003 | −248 | −254 | −248 | −251 | −202 | 3.07×10¹⁷ |
| 300 | 10¹⁹ | +0.042 | −157 | −163 | −156 | −160 | −117 | 1.01×10¹⁸ |
| 300 | 3×10¹⁹ | +0.105 | −89 | −97 | −89 | −93 | −57 | 2.92×10¹⁸ |
| 300 | 10²⁰ | +0.225 | −47 | −57 | −45 | −52 | −10 | 8.77×10¹⁸ |
| 300 | 3×10²⁰ | +0.353 | −53 | −60 | −36 | −53 | +30 | 2.10×10¹⁹ |
| 300 | 10²¹ | +0.486 | −32 | −34 | +1 | −27 | +9 | 4.61×10¹⁹ |
| 600 | 10¹⁷ | −0.252 | −634 | −648 | −630 | −640 | −575 | 9.60×10¹⁵ |
| 600 | 3×10¹⁷ | −0.195 | −539 | −554 | −535 | −546 | −481 | 2.88×10¹⁶ |
| 600 | 10¹⁸ | −0.132 | −436 | −451 | −432 | −442 | −378 | 9.59×10¹⁶ |
| 600 | 3×10¹⁸ | −0.073 | −343 | −358 | −339 | −349 | −285 | 2.87×10¹⁷ |
| 600 | 10¹⁹ | −0.002 | −245 | −260 | −240 | −252 | −187 | 9.43×10¹⁷ |
| 600 | 3×10¹⁹ | +0.078 | −166 | −182 | −159 | −173 | −106 | 2.73×10¹⁸ |
| 600 | 10²⁰ | +0.197 | −111 | −127 | −95 | −115 | −29 | 8.11×10¹⁸ |
| 600 | 3×10²⁰ | +0.323 | −92 | −106 | −62 | −93 | +26 | 1.92×10¹⁹ |
| 600 | 10²¹ | +0.471 | −55 | −65 | −24 | −56 | +19 | 4.25×10¹⁹ |
| 900 | 10¹⁷ | −0.440 | −712 | −736 | −696 | −720 | −631 | 8.30×10¹⁵ |
| 900 | 3×10¹⁷ | −0.355 | −619 | −642 | −603 | −627 | −537 | 2.48×10¹⁶ |
| 900 | 10¹⁸ | −0.261 | −516 | −539 | −500 | −524 | −433 | 8.27×10¹⁶ |
| 900 | 3×10¹⁸ | −0.175 | −422 | −446 | −406 | −430 | −340 | 2.47×10¹⁷ |
| 900 | 10¹⁹ | −0.076 | −323 | −346 | −306 | −331 | −239 | 8.13×10¹⁷ |
| 900 | 3×10¹⁹ | +0.022 | −240 | −263 | −220 | −247 | −151 | 2.35×10¹⁸ |
| 900 | 10²⁰ | +0.147 | −169 | −191 | −143 | −174 | −64 | 7.00×10¹⁸ |
| 900 | 3×10²⁰ | +0.281 | −126 | −145 | −93 | −129 | 0 | 1.69×10¹⁹ |
| 900 | 10²¹ | +0.447 | −76 | −91 | −52 | −82 | +24 | 3.89×10¹⁹ |

With four different tenths of the k-points left out of the fit, the mean S at 300 K and 10¹⁹ electrons per cm³ is −159.7, −159.8, −160.4 and −160.0.

### With calculated scattering

The power factor S²σ needs the time between collisions, which the calculation of the mobility gave state by state. The figure of merit is zT = S²σT/(κₑ + κₗ), where κₑ is the heat that the carriers conduct and κₗ the lattice's. The means are for grains side by side, which is the most that a polycrystal can conduct. In their Seebeck coefficient each direction counts by its conductivity, whereas AMSET's printout, shown with the mobility, has the plain mean. By convention here, the highest power factor is sought only where the Seebeck coefficient is at least 100 μV/K in size, and the highest zT at any doping. L = κₑ/σT is the Lorenz number, which tends to π²k²/3e² in a metal. The lattice's conductivity is the polymorph's mean from its phonons in the learned potential, with that calculation's limits, which grow when it is hot: 1.1 W/(m K) at 300 K, 0.65 W/(m K) at 600 K and 0.49 W/(m K) at 900 K.

With holes at 300 K, the tensors that AMSET returned give:

| Holes per cm³ | σ (S/cm) | S (μV/K) | S²σ (μW/(cm K²)) | κₑ (W/(m K)) | L (10⁻⁸ V²/K²) | zT |
| --- | --- | --- | --- | --- | --- | --- |
| 3×10¹⁷ | 1.20 | +604 | 0.438 | 5.78×10⁻⁴ | 1.60 | 0.012 |
| 10¹⁸ | 3.83 | +503 | 0.971 | 0.00185 | 1.61 | 0.026 |
| 3×10¹⁸ | 10.9 | +411 | 1.85 | 0.00532 | 1.62 | 0.049 |
| 10¹⁹ | 34.2 | +310 | 3.28 | 0.0169 | 1.65 | 0.087 |
| 3×10¹⁹ | 94.5 | +220 | 4.58 | 0.0477 | 1.68 | 0.12 |
| 10²⁰ | 262 | +134 | 4.70 | 0.138 | 1.75 | 0.11 |
| 3×10²⁰ | 550 | +75 | 3.08 | 0.310 | 1.88 | 0.065 |
| 10²¹ | 934 | +35 | 1.14 | 0.639 | 2.28 | 0.020 |

The power factor peaks, between those rows, at 4.91 μW/(cm K²), with 5.8×10¹⁹ holes per cm³ and S = +170 μV/K. The coarser mesh gives 5.00. The figure of merit peaks, between those rows, at 0.123, with 5.1×10¹⁹ holes per cm³ and S = +180 μV/K. The coarser mesh gives 0.125. The best row has zT = 4.58×10⁻⁴ W/(m K²) × 300 K / (0.0477 + 1.12) W/(m K) = 0.12.

With holes at 600 K, the tensors that AMSET returned give:

| Holes per cm³ | σ (S/cm) | S (μV/K) | S²σ (μW/(cm K²)) | κₑ (W/(m K)) | L (10⁻⁸ V²/K²) | zT |
| --- | --- | --- | --- | --- | --- | --- |
| 3×10¹⁷ | 0.414 | +701 | 0.203 | 3.26×10⁻⁴ | 1.31 | 0.019 |
| 10¹⁸ | 1.35 | +598 | 0.485 | 0.00106 | 1.31 | 0.045 |
| 3×10¹⁸ | 3.95 | +505 | 1.01 | 0.00310 | 1.31 | 0.093 |
| 10¹⁹ | 12.5 | +403 | 2.04 | 0.00995 | 1.32 | 0.19 |
| 3×10¹⁹ | 35.4 | +311 | 3.42 | 0.0286 | 1.35 | 0.30 |
| 10²⁰ | 106 | +212 | 4.77 | 0.0891 | 1.40 | 0.39 |
| 3×10²⁰ | 261 | +131 | 4.45 | 0.239 | 1.53 | 0.30 |
| 10²¹ | 558 | +59 | 1.92 | 0.612 | 1.83 | 0.091 |

The power factor peaks, between those rows, at 4.91 μW/(cm K²), with 1.5×10²⁰ holes per cm³ and S = +180 μV/K. The coarser mesh gives 4.98. The figure of merit peaks, between those rows, at 0.389, with 1.1×10²⁰ holes per cm³ and S = +206 μV/K. The coarser mesh gives 0.394. The best row has zT = 4.77×10⁻⁴ W/(m K²) × 600 K / (0.0891 + 0.647) W/(m K) = 0.39.

With holes at 900 K, the tensors that AMSET returned give:

| Holes per cm³ | σ (S/cm) | S (μV/K) | S²σ (μW/(cm K²)) | κₑ (W/(m K)) | L (10⁻⁸ V²/K²) | zT |
| --- | --- | --- | --- | --- | --- | --- |
| 3×10¹⁷ | 0.219 | +748 | 0.122 | 3.05×10⁻⁴ | 1.55 | 0.022 |
| 10¹⁸ | 0.719 | +647 | 0.301 | 7.64×10⁻⁴ | 1.18 | 0.055 |
| 3×10¹⁸ | 2.11 | +553 | 0.646 | 0.00219 | 1.15 | 0.12 |
| 10¹⁹ | 6.79 | +451 | 1.38 | 0.00706 | 1.15 | 0.25 |
| 3×10¹⁹ | 19.4 | +358 | 2.48 | 0.0205 | 1.17 | 0.44 |
| 10²⁰ | 59.7 | +257 | 3.94 | 0.0652 | 1.21 | 0.64 |
| 3×10²⁰ | 156 | +169 | 4.45 | 0.184 | 1.31 | 0.59 |
| 10²¹ | 374 | +84 | 2.63 | 0.528 | 1.57 | 0.23 |

The power factor peaks, between those rows, at 4.49 μW/(cm K²), with 2.4×10²⁰ holes per cm³ and S = +185 μV/K. The coarser mesh gives 4.56. The figure of merit peaks, between those rows, at 0.659, with 1.5×10²⁰ holes per cm³ and S = +223 μV/K. The coarser mesh gives 0.667. The best row has zT = 3.94×10⁻⁴ W/(m K²) × 900 K / (0.0652 + 0.492) W/(m K) = 0.64.

With electrons at 300 K, the tensors that AMSET returned give:

| Electrons per cm³ | σ (S/cm) | S (μV/K) | S²σ (μW/(cm K²)) | κₑ (W/(m K)) | L (10⁻⁸ V²/K²) | zT |
| --- | --- | --- | --- | --- | --- | --- |
| 3×10¹⁷ | 5.54 | −430 | 1.02 | 0.00308 | 1.86 | 0.027 |
| 10¹⁸ | 17.6 | −330 | 1.92 | 0.00996 | 1.88 | 0.051 |
| 3×10¹⁸ | 49.3 | −243 | 2.91 | 0.0286 | 1.94 | 0.076 |
| 10¹⁹ | 144 | −157 | 3.57 | 0.0895 | 2.07 | 0.089 |
| 3×10¹⁹ | 365 | −98 | 3.50 | 0.242 | 2.21 | 0.077 |
| 10²⁰ | 962 | −49 | 2.35 | 0.670 | 2.32 | 0.039 |

The power factor peaks, between those rows, at 3.65 μW/(cm K²), with 1.6×10¹⁹ electrons per cm³ and S = −130 μV/K. The coarser mesh gives 3.91. The figure of merit peaks, between those rows, at 0.0891, with 1.1×10¹⁹ electrons per cm³ and S = −153 μV/K. The coarser mesh gives 0.0971. The best row has zT = 3.57×10⁻⁴ W/(m K²) × 300 K / (0.0895 + 1.12) W/(m K) = 0.089.

With electrons at 600 K, the tensors that AMSET returned give:

| Electrons per cm³ | σ (S/cm) | S (μV/K) | S²σ (μW/(cm K²)) | κₑ (W/(m K)) | L (10⁻⁸ V²/K²) | zT |
| --- | --- | --- | --- | --- | --- | --- |
| 3×10¹⁷ | 2.42 | −535 | 0.694 | 0.00282 | 1.94 | 0.064 |
| 10¹⁸ | 7.91 | −433 | 1.48 | 0.00924 | 1.95 | 0.14 |
| 3×10¹⁸ | 22.9 | −342 | 2.68 | 0.0271 | 1.97 | 0.24 |
| 10¹⁹ | 71.4 | −246 | 4.32 | 0.0866 | 2.02 | 0.35 |
| 3×10¹⁹ | 192 | −168 | 5.44 | 0.243 | 2.11 | 0.37 |
| 10²⁰ | 511 | −105 | 5.59 | 0.699 | 2.28 | 0.25 |

The power factor peaks, between those rows, at 5.69 μW/(cm K²), with 6.2×10¹⁹ electrons per cm³ and S = −128 μV/K. The coarser mesh gives 5.65. The figure of merit peaks, between those rows, at 0.377, with 1.9×10¹⁹ electrons per cm³ and S = −198 μV/K. The coarser mesh gives 0.383. The best row has zT = 5.44×10⁻⁴ W/(m K²) × 600 K / (0.243 + 0.647) W/(m K) = 0.37.

With electrons at 900 K, the tensors that AMSET returned give:

| Electrons per cm³ | σ (S/cm) | S (μV/K) | S²σ (μW/(cm K²)) | κₑ (W/(m K)) | L (10⁻⁸ V²/K²) | zT |
| --- | --- | --- | --- | --- | --- | --- |
| 3×10¹⁷ | 1.43 | −606 | 0.524 | 0.00252 | 1.96 | 0.095 |
| 10¹⁸ | 4.70 | −503 | 1.19 | 0.00826 | 1.95 | 0.21 |
| 3×10¹⁸ | 13.8 | −411 | 2.32 | 0.0243 | 1.96 | 0.40 |
| 10¹⁹ | 43.5 | −312 | 4.23 | 0.0778 | 1.99 | 0.67 |
| 3×10¹⁹ | 118 | −229 | 6.17 | 0.216 | 2.04 | 0.78 |
| 10²⁰ | 310 | −156 | 7.54 | 0.592 | 2.12 | 0.63 |
| 3×10²⁰ | 652 | −111 | 8.07 | 1.20 | 2.05 | 0.43 |
| 10²¹ | 1280 | −67 | 5.78 | 2.17 | 1.89 | 0.20 |

The power factor peaks, between those rows, at 8.13 μW/(cm K²), with 2.4×10²⁰ electrons per cm³ and S = −119 μV/K. The coarser mesh gives 8.34. The figure of merit peaks, between those rows, at 0.784, with 3.0×10¹⁹ electrons per cm³ and S = −230 μV/K. The coarser mesh gives 0.797. The best row has zT = 6.17×10⁻⁴ W/(m K²) × 900 K / (0.216 + 0.492) W/(m K) = 0.78.

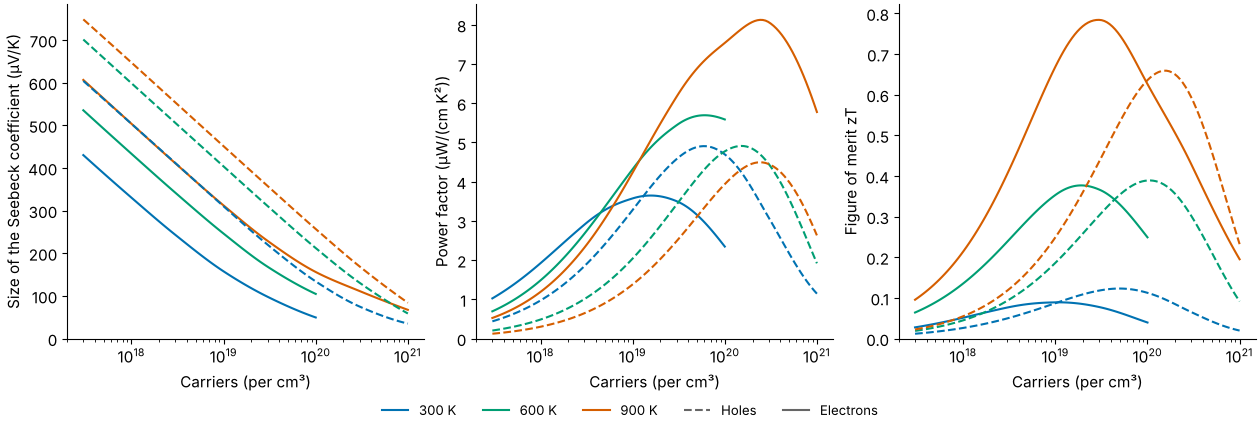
The Seebeck coefficient, power factor and figure of merit of CsAlSnAs2 (F1) against doping, for grains side by side, with calculated scattering rates. Each curve ends at 10²¹ per cm³, or sooner where the Fermi level lies too deep in the band for these sums.

### Limits

The error bar on a Seebeck coefficient from the bands alone is its largest change when a tenth of the k-points is left out of the fit. An error bar on a value with calculated scattering is its change on a coarser mesh. That covers the sampling alone, and not the functional or the model. AMSET's mesh is too coarse along the electrons' light axis, where the band rises by about kT or more from one point to the next. So their mobilities, and the conductivities, power factors and zT that rest on them, may be off by much more than their error bars. A later run of AMSET, on a mesh fitted to the carriers' masses, replaces these mobilities, power factors and zT wherever it has values. It's printed at the end of the report's first output on this polymorph's mobility. The figures show the first mesh. Along [−1 −2 −1] the holes' mass is over 3, so their motion that way would be by hopping, and band transport's values along it aren't to be believed. Spin–orbit coupling is left out of F1-1, though heavy elements make up much of a band edge in the run that relaxed the cell, so that side's mass is uncertain. The error bar on zT also has that of the lattice's conductivity, 22% at 300 K and taken as the same share when hot, added in quadrature. A power factor is only as good as the mobility, whose limits it shares, and so is zT. The bands are taken as rigid, and as they are at 0 K. Whether the crystal can be doped so far, or survives these temperatures, isn't decided here.

## Warnings and later runs

These are from the report's output for this calculation, and apply here too.

A later run of AMSET, on a mesh fitted to the carriers' masses, replaces these mobilities, power factors and zT wherever it has values. It's printed at the end of the first output on this polymorph's mobility. The figures show the first mesh.
